# Thermal conductivity of the lattice: Be2VBr8, polymorph S69

The DFT runs are in VASP (r²SCAN+rVV10).

The nominal charges in Be2VBr8 are Be +2, V +4 and Br -1.

The phonons here are calculated in the learned interatomic potential that was used for the structure search.

Phonons carry heat in two ways. Each mode travels as a particle until it is scattered, which gives κ = Σ c·v·v·τ/V from its heat capacity c, group velocity v and lifetime τ. Where branches lie closer together than their widths, heat also passes between them like a wave. That second part, the coherence, comes from the terms of the Green–Kubo formula that join two different branches at one wave vector, each weighted by a Lorentzian of their difference in frequency with the sum of their widths. It is negligible in simple crystals, but its share grows with temperature, and it can dominate in large or soft cells. Both need the modes' widths, and so the cubic part of the energy.

## Polymorph S69

The structure (11 atoms in the primitive cell) is at rest in the potential, and its harmonic constants come from a supercell of 1320 atoms.

### How anharmonic it is

Six supercells were drawn at each temperature from the harmonic phonons' own distribution of displacements, with zero-point motion and without modes under 0.3 THz. The measure is the rms of the force that the harmonic constants miss, over the rms of the whole force. The test's supercell is smaller than the phonons', and has harmonic constants of its own. Perturbation theory is taken here to be rough where that passes 0.4.

| T (K) | All atoms | Be | V | Br |
| --- | --- | --- | --- | --- |
| 100 | 0.235 | 0.233 | 0.210 | 0.249 |
| 300 | 0.365 | 0.293 | 0.369 | 0.388 |
| 600 | 0.507 | 0.370 | 0.503 | 0.541 |

### Third-order force constants

Each atom of the primitive cell was moved by ±0.03 Å along each axis, together with each atom within 6.79 Å of it, in a supercell of 99 atoms. That took 19,476 supercells. From the force F on a third atom, Φ = −[F(+,+) − F(+,−) − F(−,+) + F(−,−)]/(4h²), where h is the step. The constants were kept for the 14,943 ordered sets of three atoms, the first in the primitive cell, that all lie within that range of one another. They should not depend on the order of the three, and averaging over the orders changed them by 0.61%. They should also sum to zero over any one atom, since moving the whole crystal costs nothing. The cut-off breaks that rule slightly, and restoring it changed them by 0.95%.

### Widths

A mode decays into two others, or merges with one, at a rate given by the golden rule, and its width is that rate over 2π. The sum runs over a mesh of 792 wave vectors, of which 228 are distinct, with tetrahedra for the conservation of energy. Natural isotopes add a width that doesn't depend on temperature. Widths here are full widths in THz, and a lifetime is τ = 1/(2π × width). These are the optical modes at Γ. The rule fails for a mode that is wider than its frequency, and overstates the isotopes' width in a flat branch. No separate long-range electric term is added to the phonons, so the splitting of longitudinal from transverse optical modes is missing at Γ and rough near it.

| Mode | THz | Width at 100 K | 300 K | 600 K | From isotopes | Lifetime at 300 K (ps) |
| --- | --- | --- | --- | --- | --- | --- |
| 4 | 0.76 | 0.2814 | overdamped | overdamped | 0.0000 | overdamped |
| 5 | 0.91 | 0.0188 | 0.0589 | 0.1184 | 0.0001 | 2.70 |
| 6 | 1.00 | 0.0199 | 0.0619 | 0.1242 | 0.0001 | 2.57 |
| 7 | 1.31 | 0.0390 | 0.1225 | 0.2460 | 0.0002 | 1.30 |
| 8 | 1.45 | 0.1156 | 0.3577 | 0.7175 | 0.0005 | 0.444 |
| 9 | 1.48 | 0.0263 | 0.0812 | 0.1629 | 0.0003 | 1.95 |
| 10 | 1.52 | 0.7169 | overdamped | overdamped | 0.0007 | overdamped |
| 11 | 1.61 | 0.0412 | 0.1258 | 0.2520 | 0.0004 | 1.26 |
| 12 | 2.29 | 0.7515 | 2.2116 | overdamped | 0.0022 | 0.0719 |
| 13 | 2.44 | 0.0297 | 0.0871 | 0.1738 | 0.0045 | 1.74 |
| 14 | 2.53 | 0.1396 | 0.4087 | 0.8156 | 0.0006 | 0.389 |
| 15 | 2.80 | 0.1507 | 0.4405 | 0.8790 | 0.0003 | 0.361 |
| 16 | 2.89 | 0.0598 | 0.1736 | 0.3461 | 0.0048 | 0.892 |
| 17 | 3.18 | 0.0349 | 0.1044 | 0.2094 | 0.0004 | 1.52 |
| 18 | 3.25 | 0.0232 | 0.0694 | 0.1394 | 0.0000 | 2.29 |
| 19 | 3.31 | 0.0079 | 0.0241 | 0.0483 | 0.0006 | 6.46 |
| 20 | 3.36 | 0.0051 | 0.0157 | 0.0317 | 0.0012 | 9.38 |
| 21 | 5.12 | 0.0091 | 0.0258 | 0.0516 | 0.0007 | 6.00 |
| 22 | 5.21 | 0.0035 | 0.0335 | 0.0896 | 0.0000 | 4.74 |
| 23 | 6.17 | 0.0065 | 0.0171 | 0.0337 | 0.0022 | 8.26 |
| 24 | 6.99 | 0.0002 | 0.0006 | 0.0012 | 0.0000 | 261 |
| 25 | 10.73 | 0.0191 | 0.0625 | 0.1266 | 0.0000 | 2.54 |
| 26 | 10.87 | 0.0025 | 0.0087 | 0.0178 | 0.0028 | 13.8 |
| 27 | 11.87 | 0.0441 | 0.2750 | 0.6076 | 0.0000 | 0.579 |
| 28 | 11.92 | 0.0086 | 0.0349 | 0.0737 | 0.0004 | 4.50 |
| 29 | 11.95 | 0.0220 | 0.1310 | 0.2879 | 0.0027 | 1.19 |
| 30 | 13.39 | 0.0538 | 0.3536 | 0.7997 | 0.0000 | 0.450 |
| 31 | 15.90 | 0.1814 | 0.4128 | 0.7957 | 0.0002 | 0.385 |
| 32 | 16.34 | 0.2043 | 0.3985 | 0.7447 | 0.0002 | 0.399 |
| 33 | 18.63 | 0.3843 | 0.6794 | 1.2382 | 0.0000 | 0.234 |

Over the whole mesh at 300 K, with the branches numbered by frequency and the means weighted by heat capacity:

| Branch | Mean THz | Heat capacity (kJ/(m³ K)) | Mean speed (km/s) | Mean width (THz) | Particle conductivity (mW/(m K)) |
| --- | --- | --- | --- | --- | --- |
| 1 | 0.69 | 43.3 | 0.707 | 0.2489 | 19.7 |
| 2 | 0.81 | 43.3 | 0.743 | 0.1530 | 21.5 |
| 3 | 0.93 | 43.3 | 0.596 | 0.1145 | 22.7 |
| 4 | 1.03 | 43.3 | 0.530 | 0.1435 | 11.8 |
| 5 | 1.12 | 43.3 | 0.449 | 0.1428 | 8.4 |
| 6 | 1.22 | 43.3 | 0.315 | 0.1531 | 3.2 |
| 7 | 1.33 | 43.2 | 0.347 | 0.2460 | 2.6 |
| 8 | 1.41 | 43.2 | 0.405 | 0.2173 | 5.0 |
| 9 | 1.51 | 43.2 | 0.449 | 0.7246 | 6.7 |
| 10 | 1.72 | 43.1 | 0.618 | 0.3418 | 6.4 |
| 11 | 1.91 | 43.1 | 0.768 | 0.8789 | 51.5 |
| 12 | 2.28 | 42.9 | 0.325 | 1.8100 | 1.8 |
| 13 | 2.37 | 42.9 | 0.269 | 0.4666 | 1.0 |
| 14 | 2.45 | 42.8 | 0.335 | 0.6054 | 2.2 |
| 15 | 2.58 | 42.8 | 0.491 | 0.2647 | 6.2 |
| 16 | 2.65 | 42.8 | 0.729 | 0.2113 | 14.7 |
| 17 | 2.80 | 42.7 | 0.690 | 0.2070 | 19.3 |
| 18 | 2.97 | 42.6 | 0.827 | 0.1491 | 82.4 |
| 19 | 3.62 | 42.2 | 1.320 | 0.0483 | 124.0 |
| 20 | 3.74 | 42.1 | 0.717 | 0.0424 | 36.9 |
| 21 | 4.41 | 41.6 | 1.140 | 0.0647 | 65.3 |
| 22 | 5.64 | 40.6 | 0.744 | 0.0227 | 100.5 |
| 23 | 6.10 | 40.1 | 0.219 | 0.0302 | 6.4 |
| 24 | 6.80 | 39.4 | 0.117 | 0.0406 | 10.1 |
| 25 | 10.90 | 33.9 | 0.356 | 0.0523 | 8.2 |
| 26 | 11.22 | 33.4 | 0.428 | 0.0470 | 12.5 |
| 27 | 11.94 | 32.3 | 0.158 | 0.1240 | 0.5 |
| 28 | 12.10 | 32.1 | 0.393 | 0.1542 | 2.2 |
| 29 | 12.16 | 32.0 | 0.454 | 0.1424 | 3.9 |
| 30 | 14.80 | 27.7 | 2.839 | 0.3388 | 87.2 |
| 31 | 16.07 | 25.7 | 0.735 | 0.3702 | 4.0 |
| 32 | 16.45 | 25.1 | 1.527 | 0.3356 | 64.6 |
| 33 | 18.14 | 22.4 | 1.945 | 0.1679 | 54.8 |

The heat capacity comes to 1.29 MJ/(m³ K), and the last column to 0.868 W/(m K). The mean mode moves at 0.64 km/s and has a width of 0.28 THz, against a mean spacing between branches of 18.84/33 = 0.57 THz. Weighted by the particle conductivity, the median speed is 2.08 km/s, the median lifetime 3.1 ps and the median mean free path 5.8 nm.

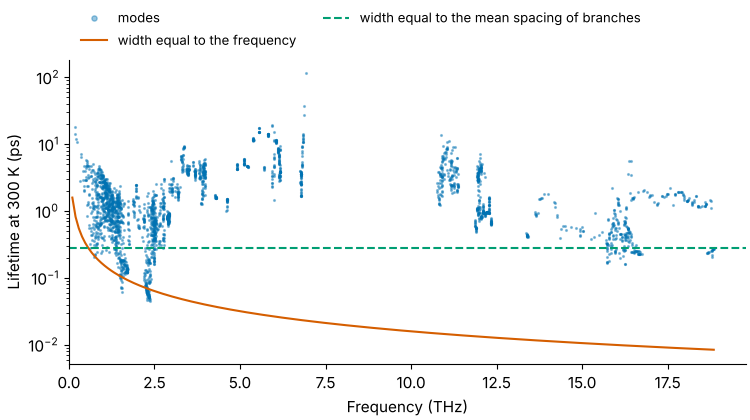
The lifetimes at 300 K of 2,500 modes of S69, picked at random from the mesh's distinct wave vectors. Modes below the dashed line overlap their neighbours, as do some above it where branches crowd. Below the solid line a mode would hardly oscillate, and 57 of those drawn lie there.

### The conductivity

Conductivities are in W/(m K). x, y and z are the Cartesian axes in which the conventional cell's unit vectors are a = (1.000, 0.000, −0.001), b = (0.000, 1.000, 0.000), c = (−0.463, 0.000, 0.886).

| T (K) | xx | yy | zz | yz | xz | xy | Mean as particles | Mean between branches | Mean in total | Width ÷ frequency, capped at 100%, mean by heat capacity |
| --- | --- | --- | --- | --- | --- | --- | --- | --- | --- | --- |
| 50 | 0.567 | 4.414 | 0.598 | 0.000 | −0.039 | 0.000 | 1.789 | 0.070 | 1.860 | 3.3% |
| 100 | 0.321 | 4.406 | 0.326 | 0.000 | −0.019 | 0.000 | 1.579 | 0.105 | 1.684 | 6.0% |
| 150 | 0.266 | 3.755 | 0.251 | 0.000 | −0.013 | 0.000 | 1.307 | 0.117 | 1.424 | 8.1% |
| 200 | 0.242 | 3.269 | 0.215 | 0.000 | −0.011 | 0.000 | 1.119 | 0.123 | 1.242 | 10.1% |
| 300 | 0.212 | 2.594 | 0.179 | 0.000 | −0.007 | 0.000 | 0.868 | 0.127 | 0.995 | 13.7% |
| 400 | 0.192 | 2.140 | 0.160 | 0.000 | −0.006 | 0.000 | 0.701 | 0.129 | 0.831 | 16.6% |
| 500 | 0.179 | 1.819 | 0.149 | 0.000 | −0.004 | 0.000 | 0.585 | 0.131 | 0.716 | 19.1% |
| 600 | 0.169 | 1.585 | 0.143 | 0.000 | −0.004 | 0.000 | 0.500 | 0.133 | 0.632 | 21.3% |
| 750 | 0.161 | 1.335 | 0.137 | 0.000 | −0.002 | 0.000 | 0.409 | 0.136 | 0.545 | 24.3% |
| 900 | 0.156 | 1.161 | 0.135 | 0.000 | −0.002 | 0.000 | 0.346 | 0.138 | 0.484 | 27.2% |

At 300 K the principal values are 0.177, 0.213 and 2.59, and the terms between branches give 13% of the mean. From 300 to 600 K the mean goes as T to the power −0.65, where particles with a classical heat capacity would give −1. The value at 50 K hangs on few modes, and is the least sure.

With the heat capacity C, the mean conductivity gives the diffusivity κ/C, which sets how fast a change of temperature spreads, and the effusivity √(κC), which sets how much heat a surface takes up.

| T (K) | κ (W/(m K)) | C (MJ/(m³ K)) | Diffusivity (mm²/s) | Effusivity (W √s/(m² K)) |
| --- | --- | --- | --- | --- |
| 100 | 1.68 | 0.923 | 1.82 | 1250 |
| 300 | 0.995 | 1.29 | 0.774 | 1130 |
| 600 | 0.632 | 1.39 | 0.455 | 940 |

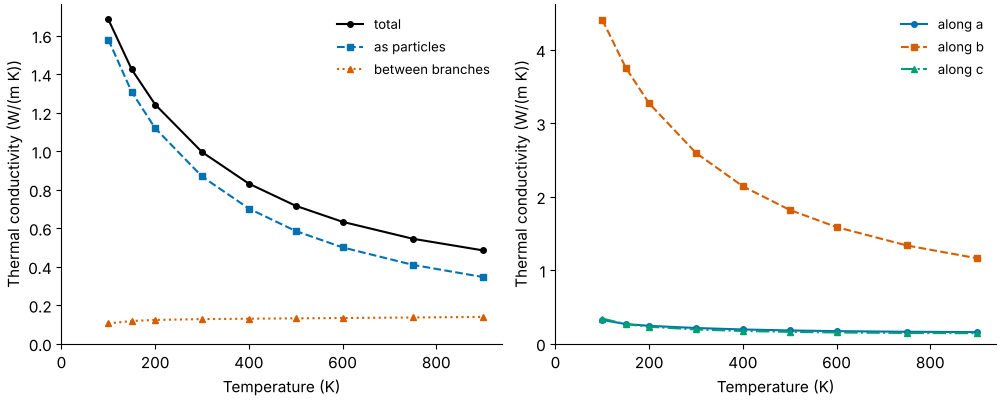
The lattice's thermal conductivity of S69, from the first run (on a mesh, with Lorentzian lines), as the mean over directions with its two parts (left), and in total along the conventional cell's axes (right).

### Which phonons carry it

| Frequency (THz) | Particle conductivity at 300 K (mW/(m K)) |
| --- | --- |
| 0.00 to 0.94 | 67.5 |
| 0.94 to 1.88 | 36.4 |
| 1.88 to 2.83 | 88.3 |
| 2.83 to 3.77 | 227.4 |
| 3.77 to 4.71 | 62.7 |
| 4.71 to 5.65 | 105.5 |
| 5.65 to 6.60 | 32.0 |
| 6.60 to 7.54 | 10.1 |
| 7.54 to 8.48 | 0.0 |
| 8.48 to 9.42 | 0.0 |
| 9.42 to 10.37 | 0.0 |
| 10.37 to 11.31 | 19.8 |
| 11.31 to 12.25 | 6.4 |
| 12.25 to 13.19 | 1.0 |
| 13.19 to 14.14 | 41.6 |
| 14.14 to 15.08 | 34.1 |
| 15.08 to 16.02 | 14.1 |
| 16.02 to 16.96 | 60.1 |
| 16.96 to 17.91 | 43.1 |
| 17.91 to 18.85 | 17.6 |

| Mean free path up to (nm) | Share of the particle conductivity |
| --- | --- |
| 0.24 | 0.5% |
| 0.48 | 1.6% |
| 0.96 | 4.7% |
| 1.9 | 10.5% |
| 3.9 | 32.4% |
| 7.7 | 61.8% |
| 15 | 94.1% |
| 31 | 99.3% |

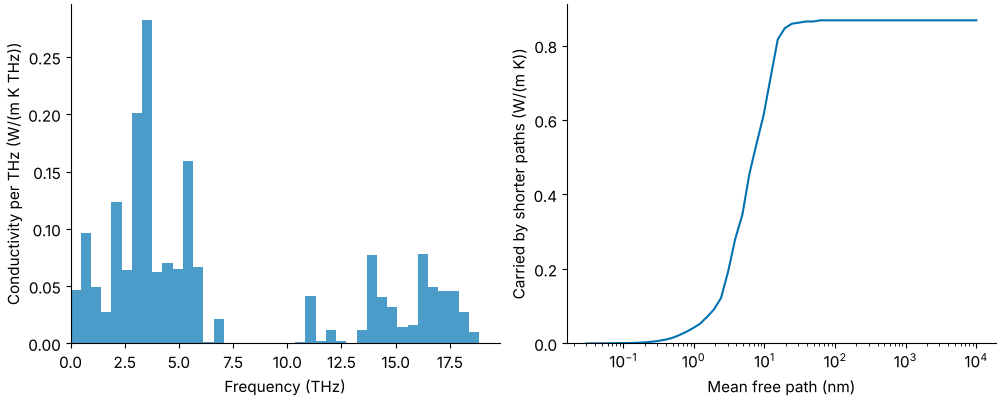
Which phonons of S69 carry the particle part of the conductivity at 300 K, by frequency (left) and accumulated over mean free path (right). Half of it comes from under 3.9 THz, and half from paths shorter than 5.8 nm.

Walls a distance L apart add a rate of about v/L to each mode. This is the mean conductivity with them, taking the terms between branches as unchanged, beside that of an isotopically pure crystal.

| T (K) | Large crystal | L = 10 nm | L = 30 nm | L = 100 nm | L = 1,000 nm | No isotopes |
| --- | --- | --- | --- | --- | --- | --- |
| 100 | 1.68 | 0.730 | 1.10 | 1.43 | 1.65 | 1.92 |
| 300 | 0.995 | 0.670 | 0.837 | 0.937 | 0.989 | 1.08 |
| 600 | 0.632 | 0.509 | 0.579 | 0.614 | 0.631 | 0.668 |

### Convergence

At 300 K, as means over directions in W/(m K):

| Run | Wave vectors | Range of the constants (Å) | As particles | Between branches | Total |
| --- | --- | --- | --- | --- | --- |
| Main | 792 | 6.79 | 0.868 | 0.127 | 0.995 |
| Coarser mesh | 320 | 6.79 | 0.786 | 0.174 | 0.960 |
| Coarser mesh and shorter range | 320 | 5.55 | 0.822 | 0.184 | 1.006 |

The bar below also uses the test against r²SCAN+rVV10 that was made for the thermal expansion, in which the potential's harmonic forces were 0.97 times DFT's, and its anharmonic ones 0.96 times.

The runs' differences give an error bar on the mean at 300 K. Where the finer mesh gives more, what a mesh misses is taken to go as its spacing. The particle part goes as the harmonic constants to the power 3.5, over the square of the cubic ones, and the coherence roughly as the root of the harmonic ones. Scaling each set to match DFT's forces gives the last two rows.

| Source | Arithmetic | Change (W/(m K)) |
| --- | --- | --- |
| Mesh, carried on to an endless one | (0.995 − 0.960)/(∛(792/320) − 1) | 0.099 |
| Range of the constants | 1.006 − 0.960 | 0.046 |
| The potential against DFT, in the particle part | 0.868 × (0.96²/0.97^3.5 − 1) | 0.022 |
| The potential against DFT, in the coherence | 0.127 × (1/√0.97 − 1) | 0.002 |

The root of the sum of their squares is 0.111 W/(m K).

A finite mesh misses the longest sound waves, and relaxation times treat collisions that keep the crystal momentum as if they resisted the flow. Both tend to make the value too low, and leaving out four-phonon scattering and defects makes it too high.

## The polymorph's values

At 300 K the mean is 0.99 ± 0.11 W/(m K). That bar is the mean's alone, and covers the mesh and the range of the third-order constants, and the potential's difference from DFT. It doesn't cover the harmonic supercell's size, four-phonon scattering, the shift of frequencies with temperature or defects, which may matter more.

At 300 K S69 conducts 0.212, 2.59 and 0.192 W/(m K) along its conventional axes a, b and c. Half of its particle part comes from mean free paths under 5.8 nm, and grains of 30 nm would bring the mean down to 0.837 W/(m K).

The formula for the coherence counts beating within one layer, chain or molecular unit as flow, even where no force joins that unit to the next. So it can overstate the conductivity across weak bonds, and with it the mean, which the bar doesn't cover. In S69 the modes' widths at 300 K average 14% of their frequencies, counting none as over 100%, and modes wider than their frequency hold 2.3% of the heat capacity. The theory takes the widths to be small, so the value is far rougher than its bar. The potential has no spins, so magnetic order, its heat capacity and its coupling to the lattice are left out. In S69 51% of the rms force at 600 K isn't harmonic, so its values at that temperature and above are rough. No separate long-range electric term is added to the phonons, so the splitting of longitudinal from transverse optical modes is missing at Γ and rough near it. The values are for a perfect crystal, and assume that the phase survives at each temperature.




Further known sources of error: the mesh of k-points or wave vectors.